# Isotope shifts of the vibrations: Rb3Li2Tl2Ag2Sb9O27, polymorph F1

The nominal charges in Rb3Li2Tl2Ag2Sb9O27 are Rb +1, Li +1, Tl +1, Ag +1, Sb +5 and O -2.

## Ordering F1-1 (P1)

It stands for 78% of the polymorph at 300 K. Its modes are its own, so what follows isn't averaged with other orderings.

The modes are from r²SCAN+rVV10, in our DFT code.

Changing an isotope changes the masses and leaves the force constants alone, so the shifts show which atoms each line belongs to. The dynamical matrix was built again from the force constants that were calculated for the vibrations at Γ, with each of the elements below in turn given another mass, and modes were paired by the overlap of their eigenvectors. A star marks a pair whose squared overlap is under 0.7, where the new mass mixes neighbouring modes and the shift means little. The masses are physical constants.

| Element | Usual mass (amu) | Substituted mass (amu) |
| --- | --- | --- |
| Li | 6.940 | 6.015 |
| O | 15.999 | 17.999 |
| Rb | 85.468 | 86.909 |
| Ag | 107.868 | 108.905 |
| Sb | 121.760 | 122.904 |

| cm⁻¹ | Symmetry | Li's share (%), and shift with ⁶Li (cm⁻¹) | O's share (%), and shift with ¹⁸O (cm⁻¹) | Rb's share (%), and shift with ⁸⁷Rb (cm⁻¹) | Ag's share (%), and shift with ¹⁰⁹Ag (cm⁻¹) | Sb's share (%), and shift with ¹²³Sb (cm⁻¹) |
| --- | --- | --- | --- | --- | --- | --- |
| 34.8 | A | 0, 0.00 | 2, -0.01 | 9, -0.03 | 20, -0.03 | 3, -0.01 |
| 34.9 | A | 0, 0.01 | 15, -0.34 | 13, -0.03 | 2, 0.00 | 21, -0.03 |
| 47.3 | A | 0, 0.00 | 3, -0.09 | 2, -0.01 | 6, -0.01 | 6, -0.01 |
| 51.0 | A | 0, 0.01 | 4, -0.12 | 3, -0.01 | 6, -0.02 | 7, -0.02 |
| 57.3 | A | 0, 0.01 | 7, -0.27 | 37, -0.18 | 9, -0.02 | 16, -0.04 |
| 58.8 | A | 0, 0.01 | 4, -0.15 | 9, -0.04 | 9, -0.02 | 7, -0.02 |
| 62.6 | A | 0, 0.00 | 5, -0.22 | 34, -0.18 | 11, -0.03 | 7, -0.02 |
| 64.7 | A | 0, 0.00 | 2, -0.06 | 17, -0.09 | 54, -0.17 | 3, -0.01 |
| 67.4 | A | 0, 0.00 | 6, -0.25 | 39, -0.22 | 8, -0.03 | 15, -0.05 |
| 70.9 | A | 0, 0.00 | 10, -0.45 | 38, -0.22 | 24, -0.08 | 12, -0.04 |
| 75.1 | A | 0, 0.00 | 5, -0.24 | 15, -0.10 | 66, -0.24 | 7, -0.03 |
| 77.1 | A | 0, 0.01 | 6, -0.29 | 14, -0.09 | 56, -0.21 | 18, -0.07 |
| 82.7 | A | 0, 0.01 | 8, -0.43 | 21, -0.15 | 58, -0.23 | 10, -0.04 |
| 87.7 | A | 0, 0.02 | 9, -0.51 | 36, -0.27 | 27, -0.11 | 20, -0.08 |
| 92.1 | A | 0, 0.02 | 9, -0.56 | 59, -0.46 | 12, -0.05 | 17, -0.08 |
| 94.4 | A | 0, 0.01 | 7, -0.44 | 68, -0.54 | 9, -0.04 | 14, -0.06 |
| 96.6 | A | 0, 0.02 | 6, -0.34 | 54, -0.44 | 26, -0.12 | 12, -0.05 |
| 98.9 | A | 1, 0.04 | 17, -1.04 | 29, -0.23 | 17, -0.08 | 35, -0.16 |
| 101.9 | A | 0, 0.00 | 1, -0.09 | 1, -0.01 | 83, -0.40 | 3, -0.02 |
| 103.0 | A | 1, 0.04 | 15, -0.93 | 34, -0.29 | 16, -0.08 | 34, -0.16 |
| 104.3 | A | 0, 0.02 | 8, -0.49 | 62, -0.54 | 7, -0.03 | 22, -0.11 |
| 113.1 | A | 0, 0.01 | 7, -0.48 | 67, -0.64 | 5, -0.03 | 21, -0.11 |
| 122.8 | A | 1, 0.08 | 17, -1.31 | 34, -0.35 | 3, -0.02 | 42, -0.24 |
| 125.9 | A | 0, 0.04 | 17, -1.31 | 34, -0.35 | 3, -0.02 | 44, -0.26 |
| 129.3 | A | 1, 0.08 | 15, -1.21 | 35, -0.38 | 8, -0.05 | 39, -0.24 |
| 134.7 | A | 1, 0.10 | 26, -2.25 | 5, -0.06 | 3, -0.02 | 63, -0.40 |
| 137.1 | A | 1, 0.05 | 19, -1.55 | 11, -0.12 | 2, -0.01 | 67, -0.43 |
| 138.9 | A | 0, 0.04 | 20, -1.75 | 13, -0.14 | 1, -0.01 | 65, -0.42 |
| 141.0 | A | 0, 0.04 | 16, -1.46 | 11, -0.13 | 1, 0.00 | 71, -0.46 |
| 141.8 | A | 0, 0.05 | 18, -1.62 | 9, -0.11 | 0, 0.00 | 72, -0.48 |
| 143.0 | A | 1, 0.06 | 14, -1.26 | 16, -0.17 | 2, -0.01 | 66, -0.44 |
| 149.7 | A | 1, 0.06 | 31, -2.74 | 8, -0.10 | 6, -0.04 | 53, -0.37 |
| 152.5 | A | 0, 0.02 | 15, -1.47 | 4, -0.05 | 0, 0.00 | 80, -0.57 |
| 160.1 | A | 1, 0.13 | 31, -2.73 | 10, -0.12 | 5, -0.04 | 53, -0.39 |
| 182.7 | A | 1, 0.11 | 48, -6.21 | 1, -0.02 | 0, 0.00 | 49, -0.43 |
| 187.6 | A | 2, 0.28 | 44, -4.97 | 1, -0.02 | 1, -0.01 | 51, -0.45 |
| 192.7 | A | 2, 0.24 | 46, -6.48* | 1, -0.02 | 0, 0.00 | 50, -0.47 |
| 193.3 | A | 1, 0.12 | 39, -4.48* | 0, -0.01 | 0, 0.00 | 59, -0.53 |
| 198.8 | A | 1, 0.11 | 42, -4.66 | 0, 0.00 | 0, 0.00 | 57, -0.53 |
| 200.4 | A | 1, 0.12 | 71, -7.62 | 1, -0.01 | 0, 0.00 | 27, -0.25 |
| 208.0 | A | 1, 0.10 | 70, -8.14 | 0, 0.00 | 0, 0.00 | 29, -0.28 |
| 210.5 | A | 1, 0.16 | 69, -8.21 | 1, -0.02 | 0, 0.00 | 28, -0.27 |
| 214.0 | A | 1, 0.17 | 51, -6.65 | 1, -0.03 | 0, 0.00 | 46, -0.46 |
| 221.4 | A | 3, 0.43 | 67, -8.54 | 1, -0.02 | 1, -0.01 | 28, -0.29 |
| 232.3 | A | 2, 0.22 | 69, -9.67 | 0, -0.01 | 0, 0.00 | 29, -0.32 |
| 237.2 | A | 0, 0.02 | 76, -11.03 | 1, -0.03 | 0, 0.00 | 22, -0.26 |
| 238.7 | A | 3, 0.42 | 56, -7.83* | 1, -0.02 | 1, -0.01 | 39, -0.41 |
| 244.0 | A | 6, 0.81 | 81, -10.52* | 0, 0.00 | 0, -0.01 | 13, -0.14 |
| 248.7 | A | 4, 0.66 | 73, -10.77 | 0, 0.00 | 0, 0.00 | 23, -0.27 |
| 250.4 | A | 1, 0.24 | 80, -11.27 | 0, 0.00 | 0, 0.00 | 19, -0.22 |
| 260.8 | A | 5, 0.89 | 70, -10.77 | 0, 0.00 | 0, 0.00 | 24, -0.30 |
| 273.1 | A | 3, 0.48 | 68, -10.63 | 0, -0.01 | 0, 0.00 | 29, -0.37 |
| 279.3 | A | 8, 1.19 | 48, -8.79 | 0, 0.00 | 0, -0.01 | 44, -0.58 |
| 288.1 | A | 6, 0.87 | 47, -6.09* | 0, 0.00 | 0, 0.00 | 47, -0.63 |
| 289.7 | A | 3, 0.67 | 62, -11.65* | 0, 0.00 | 0, 0.00 | 34, -0.46 |
| 294.6 | A | 4, 0.82 | 65, -11.07 | 0, 0.00 | 0, 0.00 | 30, -0.42 |
| 299.1 | A | 0, 0.07 | 74, -13.36 | 0, -0.01 | 0, 0.00 | 25, -0.36 |
| 300.8 | A | 2, 0.29 | 69, -12.64 | 0, 0.00 | 0, 0.00 | 29, -0.41 |
| 304.8 | A | 1, 0.11 | 50, -9.27* | 0, -0.01 | 0, 0.00 | 49, -0.69 |
| 311.8 | A | 5, 0.64 | 82, -14.41 | 0, 0.00 | 0, 0.00 | 13, -0.19 |
| 315.5 | A | 2, 0.39 | 74, -13.35 | 0, -0.01 | 0, 0.00 | 23, -0.34 |
| 318.6 | A | 8, 1.03 | 74, -14.25* | 0, 0.00 | 0, 0.00 | 18, -0.27 |
| 320.7 | A | 5, 1.05 | 75, -13.22* | 0, 0.00 | 0, 0.00 | 19, -0.29 |
| 325.1 | A | 4, 0.70 | 87, -15.76 | 0, 0.00 | 0, 0.00 | 9, -0.13 |
| 328.9 | A | 13, 2.90 | 51, -9.18 | 0, 0.00 | 0, 0.00 | 36, -0.55 |
| 340.3 | A | 1, 0.22 | 77, -14.75 | 0, 0.00 | 0, 0.00 | 22, -0.35 |
| 342.0 | A | 1, 0.25 | 65, -14.51* | 0, 0.00 | 0, -0.01 | 34, -0.55 |
| 344.5 | A | 4, 0.70 | 75, -13.26* | 0, 0.00 | 0, 0.00 | 21, -0.33 |
| 352.5 | A | 5, 0.84 | 82, -18.09 | 0, 0.00 | 0, 0.00 | 13, -0.22 |
| 354.1 | A | 4, 0.83 | 76, -15.56* | 0, 0.00 | 0, 0.00 | 20, -0.33 |
| 357.2 | A | 4, 0.99 | 79, -14.52* | 0, 0.00 | 0, 0.00 | 17, -0.26 |
| 361.5 | A | 15, 1.69 | 74, -17.06 | 0, 0.00 | 0, 0.00 | 11, -0.18 |
| 364.1 | A | 30, 12.69 | 47, -7.64 | 0, 0.00 | 0, 0.00 | 22, -0.37 |
| 365.5 | A | 7, 1.66 | 88, -17.92 | 0, 0.00 | 0, 0.00 | 5, -0.08 |
| 394.7 | A | 17, 4.07 | 70, -16.86* | 0, 0.00 | 0, 0.00 | 13, -0.24 |
| 398.5 | A | 12, 3.01 | 78, -17.30* | 0, 0.00 | 0, 0.00 | 10, -0.18 |
| 404.5 | A | 6, 1.60 | 90, -20.28 | 0, 0.00 | 0, 0.00 | 4, -0.08 |
| 406.0 | A | 3, 0.95 | 90, -20.49 | 0, 0.00 | 0, 0.00 | 7, -0.13 |
| 411.5 | A | 3, 0.83 | 91, -21.44 | 0, 0.00 | 0, 0.00 | 6, -0.11 |
| 422.8 | A | 3, 0.82 | 88, -21.09 | 0, 0.00 | 0, 0.00 | 8, -0.16 |
| 431.7 | A | 6, 1.76* | 89, -22.52 | 0, 0.00 | 0, 0.00 | 5, -0.11 |
| 432.5 | A | 1, 0.02* | 92, -22.65 | 0, 0.00 | 0, 0.00 | 7, -0.13 |
| 443.4 | A | 1, 0.23 | 95, -24.50 | 0, 0.00 | 0, 0.00 | 4, -0.08 |
| 444.9 | A | 9, 2.79 | 73, -18.75 | 0, 0.00 | 0, 0.00 | 18, -0.37 |
| 451.9 | A | 5, 1.35 | 84, -20.93 | 0, 0.00 | 0, 0.00 | 11, -0.23 |
| 460.9 | A | 4, 0.95 | 79, -21.40 | 0, 0.00 | 0, 0.00 | 17, -0.36 |
| 469.5 | A | 3, 0.63 | 89, -24.04 | 0, 0.00 | 0, 0.00 | 8, -0.18 |
| 472.0 | A | 4, 0.74 | 89, -24.71 | 0, 0.00 | 0, 0.00 | 6, -0.14 |
| 474.2 | A | 7, 1.65 | 87, -24.31 | 0, 0.00 | 0, 0.00 | 5, -0.12 |
| 479.8 | A | 2, 0.47 | 89, -24.35 | 0, 0.00 | 0, 0.00 | 9, -0.20 |
| 483.3 | A | 22, 4.01* | 73, -21.51* | 0, 0.00 | 0, 0.00 | 5, -0.11 |
| 489.6 | A | 8, 9.40* | 82, -18.67* | 0, 0.00 | 0, 0.00 | 10, -0.23 |
| 491.7 | A | 8, 0.42* | 84, -25.19* | 0, 0.00 | 0, 0.00 | 8, -0.18 |
| 493.4 | A | 2, 0.17 | 91, -25.85 | 0, 0.00 | 0, 0.00 | 7, -0.16 |
| 502.0 | A | 3, 1.75 | 91, -25.85 | 0, 0.00 | 0, 0.00 | 7, -0.15 |
| 505.2 | A | 5, 0.98 | 90, -26.71 | 0, 0.00 | 0, 0.00 | 4, -0.10 |
| 506.0 | A | 13, 2.53 | 81, -25.01 | 0, 0.00 | 0, 0.00 | 6, -0.15 |
| 513.7 | A | 18, 3.17* | 75, -25.05* | 0, 0.00 | 0, 0.00 | 7, -0.16 |
| 515.7 | A | 16, 9.03* | 81, -20.07* | 0, 0.00 | 0, 0.00 | 3, -0.07 |
| 518.6 | A | 11, 1.87 | 84, -26.73 | 0, 0.00 | 0, 0.00 | 5, -0.12 |
| 525.8 | A | 27, 8.62* | 69, -20.68 | 0, 0.00 | 0, 0.00 | 4, -0.09 |
| 533.4 | A | 7, 2.26* | 86, -26.67 | 0, 0.00 | 0, 0.00 | 7, -0.18 |
| 534.3 | A | 8, 2.80* | 84, -25.82 | 0, 0.00 | 0, 0.00 | 9, -0.22 |
| 541.6 | A | 11, 3.30 | 77, -24.84 | 0, 0.00 | 0, 0.00 | 12, -0.30 |
| 543.6 | A | 22, 6.78* | 70, -22.61 | 0, 0.00 | 0, 0.00 | 8, -0.21 |
| 550.1 | A | 10, 9.75* | 82, -22.71* | 0, 0.00 | 0, 0.00 | 8, -0.20 |
| 551.4 | A | 12, 4.92* | 83, -27.09* | 0, 0.00 | 0, 0.00 | 6, -0.14 |
| 558.8 | A | 1, -0.07* | 94, -29.65 | 0, 0.00 | 0, 0.00 | 5, -0.12 |
| 559.8 | A | 11, 6.21* | 83, -25.52 | 0, 0.00 | 0, 0.00 | 6, -0.16 |
| 570.2 | A | 7, 3.42 | 86, -28.21* | 0, 0.00 | 0, 0.00 | 6, -0.17 |
| 571.8 | A | 9, 3.49* | 88, -27.82* | 0, 0.00 | 0, 0.00 | 4, -0.09 |
| 575.4 | A | 4, 4.92* | 90, -28.31 | 0, 0.00 | 0, 0.00 | 5, -0.14 |
| 582.2 | A | 11, 3.83 | 83, -28.16 | 0, 0.00 | 0, 0.00 | 5, -0.14 |
| 588.8 | A | 6, 4.40* | 88, -28.38* | 0, 0.00 | 0, 0.00 | 6, -0.18 |
| 589.1 | A | 3, 0.57* | 91, -31.04* | 0, 0.00 | 0, 0.00 | 7, -0.18 |
| 593.8 | A | 2, 0.90 | 94, -31.25 | 0, 0.00 | 0, 0.00 | 5, -0.14 |
| 596.4 | A | 7, 9.27* | 90, -30.54* | 0, 0.00 | 0, 0.00 | 3, -0.07 |
| 599.1 | A | 6, -0.52* | 85, -27.86* | 0, 0.00 | 0, 0.00 | 9, -0.25 |
| 603.9 | A | 1, 0.97 | 91, -30.90 | 0, 0.00 | 0, 0.00 | 8, -0.22 |
| 609.0 | A | 6, 2.07 | 90, -31.44 | 0, 0.00 | 0, 0.00 | 5, -0.13 |
| 614.7 | A | 3, 1.66 | 89, -30.51 | 0, 0.00 | 0, 0.00 | 8, -0.22 |
| 621.3 | A | 46, 27.77 | 50, -14.12 | 0, 0.00 | 0, 0.00 | 4, -0.10 |
| 626.0 | A | 2, 1.08 | 95, -33.80 | 0, 0.00 | 0, 0.00 | 3, -0.09 |
| 712.1 | A | 1, 0.57 | 94, -38.30 | 0, 0.00 | 0, 0.00 | 5, -0.16 |
| 725.5 | A | 0, 0.03 | 96, -39.66 | 0, 0.00 | 0, 0.00 | 4, -0.14 |
| 735.9 | A | 1, 0.42 | 95, -40.03 | 0, 0.00 | 0, 0.00 | 4, -0.14 |
| 751.4 | A | 0, 0.17 | 96, -41.17 | 0, 0.00 | 0, 0.00 | 4, -0.13 |
| 759.4 | A | 1, 0.32 | 98, -42.32 | 0, 0.00 | 0, 0.00 | 2, -0.07 |
| 784.8 | A | 0, 0.16 | 96, -42.95 | 0, 0.00 | 0, 0.00 | 4, -0.14 |
| 791.0 | A | 0, 0.03 | 96, -43.26 | 0, 0.00 | 0, 0.00 | 4, -0.15 |
| 820.3 | A | 0, 0.27 | 97, -45.28 | 0, 0.00 | 0, 0.00 | 3, -0.11 |
| 851.5 | A | 0, 0.19 | 97, -47.39 | 0, 0.00 | 0, 0.00 | 2, -0.09 |

For a small change of mass, or a mode that the element dominates, and unless the mode mixes with a near one of its own symmetry, a shift is close to ω[√(1 − s(1 − m/m′)) − 1], where m and m′ are the two masses and s is the element's share of the kinetic energy. That is exact for a diatomic molecule, and for any mode to first order in the change of mass. For the mode at 852 cm⁻¹ (A) with ¹⁸O that is 851.5 × [√(1 − 0.975 × 0.1111) − 1] = -47.43 cm⁻¹, against -47.39 from the whole matrix. The shifts are harmonic, and leave out the change of volume and the disorder of a mixture of isotopes.

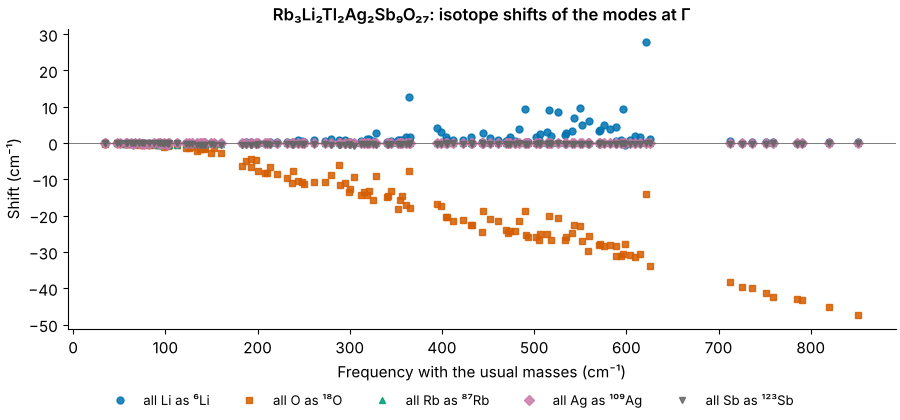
How far each real mode at Γ of ordering F1-1 (P1) moves when all atoms of one element are given another isotope's mass.

## Ordering F1-12 (P1)

It stands for 22% of the polymorph at 300 K. Its modes are its own, so what follows isn't averaged with other orderings.

The modes are from r²SCAN+rVV10, in our DFT code.

Changing an isotope changes the masses and leaves the force constants alone, so the shifts show which atoms each line belongs to. The dynamical matrix was built again from the force constants that were calculated for the vibrations at Γ, with each of the elements below in turn given another mass, and modes were paired by the overlap of their eigenvectors. A star marks a pair whose squared overlap is under 0.7, where the new mass mixes neighbouring modes and the shift means little. The masses are physical constants.

| Element | Usual mass (amu) | Substituted mass (amu) |
| --- | --- | --- |
| Li | 6.940 | 6.015 |
| O | 15.999 | 17.999 |
| Rb | 85.468 | 86.909 |
| Ag | 107.868 | 108.905 |
| Sb | 121.760 | 122.904 |

| cm⁻¹ | Symmetry | Li's share (%), and shift with ⁶Li (cm⁻¹) | O's share (%), and shift with ¹⁸O (cm⁻¹) | Rb's share (%), and shift with ⁸⁷Rb (cm⁻¹) | Ag's share (%), and shift with ¹⁰⁹Ag (cm⁻¹) | Sb's share (%), and shift with ¹²³Sb (cm⁻¹) |
| --- | --- | --- | --- | --- | --- | --- |
| 36.3 | A | 0, 0.00 | 7, -0.17 | 8, -0.03 | 3, 0.00 | 13, -0.02 |
| 37.4 | A | 0, 0.00 | 3, -0.07 | 1, 0.00 | 37, -0.07 | 9, -0.02 |
| 46.2 | A | 0, 0.01 | 4, -0.11 | 8, -0.03 | 16, -0.04 | 9, -0.02 |
| 50.9 | A | 0, 0.00 | 1, -0.04 | 6, -0.03 | 16, -0.04 | 3, -0.01 |
| 54.8 | A | 0, 0.01 | 7, -0.24 | 42, -0.20 | 27, -0.07 | 17, -0.04 |
| 55.5 | A | 0, 0.01 | 11, -0.39 | 12, -0.05 | 14, -0.04 | 15, -0.04 |
| 64.0 | A | 0, 0.00 | 3, -0.11 | 21, -0.12 | 58, -0.18 | 7, -0.02 |
| 64.5 | A | 0, 0.02 | 4, -0.17 | 30, -0.16 | 19, -0.06 | 9, -0.03 |
| 71.8 | A | 0, 0.01 | 5, -0.25 | 26, -0.16 | 39, -0.14 | 15, -0.05 |
| 73.2 | A | 1, 0.03 | 7, -0.32 | 23, -0.14 | 18, -0.06 | 8, -0.03 |
| 77.1 | A | 0, 0.01 | 13, -0.61 | 35, -0.23 | 25, -0.09 | 16, -0.06 |
| 81.5 | A | 0, 0.02 | 10, -0.48 | 35, -0.24 | 21, -0.08 | 23, -0.09 |
| 82.5 | A | 0, 0.00 | 3, -0.16 | 20, -0.14 | 69, -0.27 | 6, -0.02 |
| 88.7 | A | 0, 0.03 | 6, -0.35 | 64, -0.47 | 6, -0.03 | 16, -0.07 |
| 92.3 | A | 0, 0.01 | 5, -0.30 | 71, -0.54 | 3, -0.01 | 13, -0.06 |
| 93.3 | A | 0, 0.00 | 10, -0.59 | 42, -0.32 | 35, -0.16 | 9, -0.04 |
| 100.7 | A | 1, 0.04 | 12, -0.84 | 13, -0.11 | 53, -0.26 | 15, -0.07 |
| 100.9 | A | 0, 0.01 | 6, -0.32 | 70, -0.60 | 9, -0.04 | 14, -0.07 |
| 102.2 | A | 1, 0.04 | 9, -0.56 | 52, -0.45 | 10, -0.05 | 27, -0.13 |
| 105.8 | A | 1, 0.04 | 6, -0.41 | 28, -0.25 | 38, -0.19 | 10, -0.05 |
| 106.7 | A | 0, 0.02 | 16, -0.96 | 24, -0.21 | 15, -0.07 | 41, -0.21 |
| 112.0 | A | 1, 0.06 | 17, -1.12 | 14, -0.14 | 10, -0.05 | 40, -0.21 |
| 114.8 | A | 0, 0.03 | 13, -0.92 | 56, -0.53 | 6, -0.03 | 22, -0.12 |
| 123.4 | A | 0, 0.03 | 15, -1.14 | 28, -0.28 | 2, -0.01 | 55, -0.31 |
| 130.5 | A | 2, 0.14 | 19, -1.57 | 18, -0.19 | 3, -0.02 | 58, -0.35 |
| 132.8 | A | 1, 0.05 | 22, -1.83 | 24, -0.27 | 1, -0.01 | 45, -0.28 |
| 136.6 | A | 0, 0.04 | 15, -1.25 | 16, -0.17 | 1, -0.01 | 61, -0.39 |
| 138.0 | A | 1, 0.09 | 20, -1.71 | 9, -0.10 | 3, -0.02 | 66, -0.43 |
| 142.2 | A | 1, 0.06 | 21, -1.93 | 9, -0.10 | 4, -0.02 | 64, -0.42 |
| 143.5 | A | 1, 0.08 | 16, -1.38 | 10, -0.12 | 1, -0.01 | 72, -0.48 |
| 145.9 | A | 1, 0.07 | 20, -1.86 | 2, -0.02 | 4, -0.02 | 71, -0.49 |
| 150.6 | A | 0, 0.04 | 20, -2.11 | 11, -0.13 | 1, -0.01 | 64, -0.45 |
| 151.9 | A | 0, 0.04 | 26, -2.03 | 12, -0.14 | 0, 0.00 | 61, -0.43 |
| 161.7 | A | 0, 0.04 | 36, -3.19 | 9, -0.11 | 0, 0.00 | 53, -0.39 |
| 175.3 | A | 1, 0.09 | 61, -6.39 | 3, -0.04 | 0, 0.00 | 35, -0.29 |
| 184.3 | A | 2, 0.19 | 45, -5.30 | 2, -0.02 | 0, 0.00 | 51, -0.44 |
| 188.6 | A | 2, 0.21 | 40, -6.58* | 1, -0.02 | 0, 0.00 | 56, -0.51 |
| 191.1 | A | 1, 0.11 | 53, -4.05* | 1, -0.01 | 1, -0.01 | 44, -0.38 |
| 197.8 | A | 2, 0.21 | 33, -4.04 | 1, -0.02 | 0, 0.00 | 64, -0.59 |
| 200.0 | A | 3, 0.33 | 48, -5.33 | 1, -0.01 | 1, -0.01 | 47, -0.44 |
| 210.5 | A | 2, 0.28 | 43, -6.23 | 1, -0.02 | 1, -0.01 | 52, -0.52 |
| 214.8 | A | 2, 0.31 | 56, -5.25* | 1, -0.02 | 1, -0.01 | 40, -0.41 |
| 216.7 | A | 3, 0.35 | 65, -10.12* | 0, -0.01 | 0, 0.00 | 31, -0.30 |
| 220.8 | A | 1, 0.19 | 82, -9.66 | 1, -0.01 | 0, 0.00 | 16, -0.17 |
| 233.9 | A | 2, 0.21 | 74, -9.87 | 1, -0.02 | 0, 0.00 | 23, -0.25 |
| 235.5 | A | 3, 0.43 | 44, -6.68 | 1, -0.02 | 0, 0.00 | 51, -0.56 |
| 244.2 | A | 1, 0.08 | 67, -9.18 | 0, -0.01 | 0, 0.00 | 32, -0.36 |
| 247.5 | A | 7, 0.92 | 76, -11.34 | 0, 0.00 | 0, 0.00 | 17, -0.20 |
| 250.6 | A | 4, 0.72 | 75, -10.75 | 1, -0.01 | 0, 0.00 | 20, -0.23 |
| 259.7 | A | 4, 0.65 | 63, -10.08 | 0, -0.01 | 0, 0.00 | 32, -0.39 |
| 264.4 | A | 5, 0.86 | 72, -10.99 | 0, 0.00 | 0, 0.00 | 21, -0.26 |
| 275.2 | A | 3, 0.47 | 62, -10.06 | 0, 0.00 | 0, 0.00 | 35, -0.45 |
| 281.0 | A | 32, 5.13 | 28, -3.93 | 0, 0.00 | 0, 0.00 | 39, -0.52 |
| 284.3 | A | 1, 0.10 | 71, -12.02 | 0, -0.01 | 0, 0.00 | 27, -0.36 |
| 286.8 | A | 8, 1.09 | 67, -11.44* | 0, -0.01 | 0, 0.00 | 24, -0.33 |
| 294.7 | A | 14, 2.39 | 63, -12.17 | 0, -0.01 | 0, 0.00 | 23, -0.32 |
| 297.3 | A | 2, 0.29 | 72, -12.90 | 0, 0.00 | 0, 0.00 | 26, -0.37 |
| 299.2 | A | 3, 0.66 | 65, -9.95* | 0, 0.00 | 0, 0.00 | 32, -0.44 |
| 305.5 | A | 6, 1.34 | 84, -14.67 | 0, 0.00 | 0, 0.00 | 10, -0.15 |
| 309.2 | A | 2, 0.35 | 72, -12.11 | 0, 0.00 | 0, 0.00 | 25, -0.36 |
| 314.0 | A | 5, 0.84 | 79, -14.89 | 0, -0.01 | 0, 0.00 | 16, -0.24 |
| 316.2 | A | 1, 0.40 | 87, -15.27* | 0, 0.00 | 0, 0.00 | 11, -0.16 |
| 319.8 | A | 9, 1.80 | 73, -14.09 | 0, -0.01 | 0, 0.00 | 17, -0.26 |
| 324.6 | A | 17, 3.84* | 40, -7.24 | 0, -0.01 | 0, 0.00 | 43, -0.65 |
| 326.7 | A | 5, 0.78* | 56, -12.14* | 0, 0.00 | 0, 0.00 | 38, -0.59 |
| 335.5 | A | 9, 2.29 | 73, -13.11* | 0, 0.00 | 0, 0.00 | 17, -0.26 |
| 341.4 | A | 4, 0.86 | 72, -15.10* | 0, 0.00 | 0, 0.00 | 24, -0.38 |
| 344.9 | A | 2, 0.39 | 78, -13.35* | 0, 0.00 | 0, 0.00 | 19, -0.30 |
| 345.8 | A | 3, 0.74 | 86, -17.06 | 0, 0.00 | 0, 0.00 | 11, -0.18 |
| 350.8 | A | 19, 4.62 | 55, -13.31* | 0, 0.00 | 0, 0.00 | 26, -0.43 |
| 355.0 | A | 15, 4.08* | 64, -12.44* | 0, 0.00 | 0, 0.00 | 21, -0.33 |
| 362.3 | A | 25, 3.24* | 61, -15.35* | 0, 0.00 | 0, 0.00 | 14, -0.23 |
| 366.0 | A | 17, 13.99* | 68, -6.47* | 0, 0.00 | 0, 0.00 | 15, -0.25 |
| 369.6 | A | 10, 0.60* | 81, -19.54* | 0, 0.00 | 0, 0.00 | 10, -0.16 |
| 374.6 | A | 3, -0.13 | 88, -19.58 | 0, 0.00 | 0, 0.00 | 8, -0.14 |
| 383.2 | A | 33, 8.40 | 58, -13.32 | 0, 0.00 | 0, 0.00 | 9, -0.16 |
| 400.9 | A | 4, 1.29 | 82, -18.21 | 0, 0.00 | 0, 0.00 | 13, -0.25 |
| 408.2 | A | 1, 0.16 | 90, -20.78 | 0, 0.00 | 0, 0.00 | 9, -0.17 |
| 410.9 | A | 4, 0.97 | 92, -21.54 | 0, 0.00 | 0, 0.00 | 4, -0.08 |
| 416.2 | A | 8, 2.42 | 81, -18.87 | 0, 0.00 | 0, 0.00 | 11, -0.21 |
| 422.3 | A | 1, 0.18 | 92, -22.11 | 0, 0.00 | 0, 0.00 | 7, -0.15 |
| 427.0 | A | 10, 2.69 | 78, -19.94* | 0, 0.00 | 0, 0.00 | 12, -0.23 |
| 432.4 | A | 4, 1.99 | 90, -21.34* | 0, 0.00 | 0, 0.00 | 5, -0.10 |
| 438.9 | A | 2, 0.61 | 88, -21.58 | 0, 0.00 | 0, 0.00 | 10, -0.20 |
| 444.5 | A | 3, 1.00 | 93, -23.57 | 0, 0.00 | 0, 0.00 | 3, -0.07 |
| 456.7 | A | 4, 0.68 | 83, -22.29 | 0, 0.00 | 0, 0.00 | 12, -0.27 |
| 457.4 | A | 11, 3.04* | 81, -21.73 | 0, 0.00 | 0, 0.00 | 8, -0.15 |
| 461.2 | A | 7, 1.55* | 89, -23.10 | 0, 0.00 | 0, 0.00 | 4, -0.10 |
| 462.9 | A | 4, 3.85* | 83, -21.46 | 0, 0.00 | 0, 0.00 | 12, -0.26 |
| 472.0 | A | 2, 0.76 | 91, -24.04 | 0, 0.00 | 0, 0.00 | 7, -0.15 |
| 477.1 | A | 7, 1.22 | 88, -24.74 | 0, 0.00 | 0, 0.00 | 6, -0.13 |
| 481.3 | A | 1, 0.23 | 93, -25.59 | 0, 0.00 | 0, 0.00 | 6, -0.13 |
| 486.9 | A | 37, 12.55 | 59, -16.40 | 0, 0.00 | 0, 0.00 | 4, -0.09 |
| 494.4 | A | 0, 0.14 | 92, -25.90 | 0, 0.00 | 0, 0.00 | 8, -0.18 |
| 496.4 | A | 2, 0.61 | 93, -26.20 | 0, 0.00 | 0, 0.00 | 5, -0.13 |
| 503.9 | A | 1, 0.41 | 92, -26.52 | 0, 0.00 | 0, 0.00 | 7, -0.17 |
| 508.3 | A | 1, 0.64 | 92, -26.46 | 0, 0.00 | 0, 0.00 | 6, -0.15 |
| 514.0 | A | 7, 4.58* | 86, -25.32* | 0, 0.00 | 0, 0.00 | 8, -0.18 |
| 516.7 | A | 1, -0.46* | 92, -26.06* | 0, 0.00 | 0, 0.00 | 7, -0.17 |
| 522.2 | A | 3, 2.73 | 90, -26.45 | 0, 0.00 | 0, 0.00 | 7, -0.17 |
| 528.8 | A | 1, 0.19 | 92, -27.88 | 0, 0.00 | 0, 0.00 | 7, -0.18 |
| 535.8 | A | 2, 0.98 | 87, -26.45 | 0, 0.00 | 0, 0.00 | 11, -0.27 |
| 537.5 | A | 2, 0.89 | 87, -26.53 | 0, 0.00 | 0, 0.00 | 11, -0.29 |
| 546.6 | A | 2, 1.16 | 89, -27.38 | 0, 0.00 | 0, 0.00 | 9, -0.24 |
| 549.9 | A | 5, 1.93 | 83, -26.17 | 0, 0.00 | 0, 0.00 | 11, -0.29 |
| 557.4 | A | 0, 0.24 | 90, -28.63 | 0, 0.00 | 0, 0.00 | 9, -0.24 |
| 564.7 | A | 2, 0.74 | 92, -29.71 | 0, 0.00 | 0, 0.00 | 6, -0.17 |
| 569.7 | A | 1, 0.60 | 94, -30.44 | 0, 0.00 | 0, 0.00 | 4, -0.12 |
| 573.1 | A | 6, 1.80 | 86, -28.52 | 0, 0.00 | 0, 0.00 | 8, -0.22 |
| 582.5 | A | 2, 0.43 | 94, -31.37 | 0, 0.00 | 0, 0.00 | 4, -0.11 |
| 587.1 | A | 13, 0.95 | 83, -31.39 | 0, 0.00 | 0, 0.00 | 4, -0.10 |
| 589.1 | A | 22, 5.74* | 75, -27.12* | 0, 0.00 | 0, 0.00 | 3, -0.08 |
| 592.5 | A | 13, 3.02* | 83, -29.78 | 0, 0.00 | 0, 0.00 | 4, -0.11 |
| 597.8 | A | 1, 0.23 | 94, -32.22 | 0, 0.00 | 0, 0.00 | 5, -0.13 |
| 600.5 | A | 13, 2.43* | 82, -29.34* | 0, 0.00 | 0, 0.00 | 4, -0.12 |
| 602.6 | A | 5, 2.18* | 87, -30.21 | 0, 0.00 | 0, 0.00 | 7, -0.21 |
| 605.2 | A | 8, 18.36* | 86, -25.37* | 0, 0.00 | 0, 0.00 | 5, -0.14 |
| 608.8 | A | 2, -0.55 | 91, -33.62* | 0, 0.00 | 0, 0.00 | 7, -0.20 |
| 616.4 | A | 4, -2.70* | 90, -27.87* | 0, 0.00 | 0, 0.00 | 6, -0.18 |
| 618.3 | A | 8, 0.72 | 85, -32.26* | 0, 0.00 | 0, 0.00 | 6, -0.19 |
| 625.1 | A | 12, 1.89* | 81, -30.80 | 0, 0.00 | 0, 0.00 | 7, -0.21 |
| 628.9 | A | 31, 26.09* | 66, -15.90* | 0, 0.00 | 0, 0.00 | 3, -0.10 |
| 637.8 | A | 8, 9.44 | 87, -29.39 | 0, 0.00 | 0, 0.00 | 5, -0.15 |
| 694.3 | A | 1, 0.47 | 95, -37.46 | 0, 0.00 | 0, 0.00 | 5, -0.15 |
| 716.7 | A | 1, 1.03 | 95, -38.51 | 0, 0.00 | 0, 0.00 | 4, -0.14 |
| 726.7 | A | 0, 0.02 | 96, -39.78 | 0, 0.00 | 0, 0.00 | 4, -0.14 |
| 748.1 | A | 0, 0.15 | 96, -41.16 | 0, 0.00 | 0, 0.00 | 3, -0.12 |
| 756.8 | A | 0, 0.05 | 97, -42.14 | 0, 0.00 | 0, 0.00 | 2, -0.09 |
| 764.0 | A | 0, 0.15 | 95, -41.46 | 0, 0.00 | 0, 0.00 | 5, -0.17 |
| 788.3 | A | 0, 0.03 | 97, -43.53 | 0, 0.00 | 0, 0.00 | 3, -0.12 |
| 794.9 | A | 1, 0.38 | 97, -44.23 | 0, 0.00 | 0, 0.00 | 2, -0.07 |
| 851.3 | A | 0, 0.03 | 97, -47.26 | 0, 0.00 | 0, 0.00 | 3, -0.11 |

For a small change of mass, or a mode that the element dominates, and unless the mode mixes with a near one of its own symmetry, a shift is close to ω[√(1 − s(1 − m/m′)) − 1], where m and m′ are the two masses and s is the element's share of the kinetic energy. That is exact for a diatomic molecule, and for any mode to first order in the change of mass. For the mode at 851 cm⁻¹ (A) with ¹⁸O that is 851.3 × [√(1 − 0.972 × 0.1111) − 1] = -47.28 cm⁻¹, against -47.26 from the whole matrix. The shifts are harmonic, and leave out the change of volume and the disorder of a mixture of isotopes.

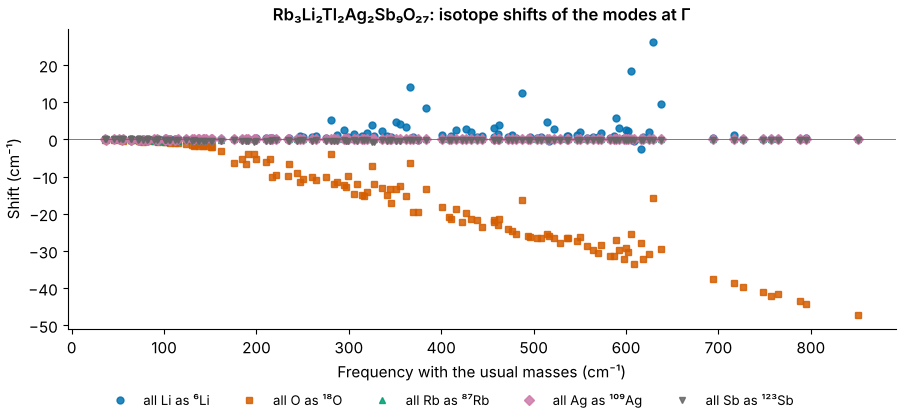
How far each real mode at Γ of ordering F1-12 (P1) moves when all atoms of one element are given another isotope's mass.
